# The statistical mechanics of Dy5Al2N3F12

The nominal charges in Dy5Al2N3F12 are Dy +3, Al +3, N -3 and F -1. This works out the orderings within each of its polymorphs, which polymorph is lowest at each temperature, and whether it would split into other compounds. These energies come from a learned interatomic potential, not from DFT, and are for static structures at zero pressure. Heights are in meV per atom above the lowest state that the search found. A structure is given by its space group, its conventional cell in Å and degrees, and one atom of each site, with its Wyckoff position and fractional coordinates. Wave vectors and meshes refer to the primitive cell that was calculated, which isn't always the one printed. An atom's neighbours are those within 1.2 times the distance of its nearest, with each distance scaled by the two atoms' covalent radii, and any within the sum of those radii.

## Exchanges

The energy in eV to exchange two atoms and relax, from the cheapest to the dearest exchange tried:
In S1, in a cell of 44 atoms: N with F, 1.21 to 3.28; Al with Dy, 2.00 to 3.30.
In S2, in a cell of 44 atoms: N with F, 1.46 to 2.80; Al with Dy, 0.87 to 2.60.
In S3, in a cell of 44 atoms: N with F, 1.53 to 3.27; Al with Dy, 1.14 to 3.17.
In S4, in a cell of 44 atoms: N with F, 1.83 to 3.56; Al with Dy, 1.39 to 3.24.
In S5, in a cell of 44 atoms: N with F, 1.68 to 3.79; Al with Dy, 1.41 to 3.98.
In S6, in a cell of 44 atoms: N with F, 1.00 to 3.43; Al with Dy, 1.57 to 2.88.
In S7, in a cell of 44 atoms: N with F, 1.00 to 3.17; Al with Dy, 1.06 to 2.54.
In S8, in a cell of 44 atoms: N with F, 1.23 to 2.64; Al with Dy, 0.63 to 3.46.
In S9, in a cell of 44 atoms: N with F, 1.76 to 3.09; Al with Dy, 1.44 to 3.40.
In S10, in a cell of 44 atoms: N with F, 1.79 to 2.96; Al with Dy, 1.49 to 2.93.
In S11, in a cell of 44 atoms: N with F, 1.91 to 2.87; Al with Dy, 0.64 to 3.50.
In S12, in a cell of 44 atoms: N with F, 1.59 to 3.39; Al with Dy, 0.76 to 2.65.

## Competing phases

66 phases of these elements were relaxed in the same potential. They are known or predicted structures, some with an element swapped. The lowest mixture of them with the composition Dy5Al2N3F12, by shares of the atoms, with formation energies in eV per atom:
0.1818 of AlN (P63mc), -1.6072
The mixture's formation energy is -3.6424 and that of the lowest state of Dy5Al2N3F12 is -3.4981 eV per atom, so the crystal lies 144.3 meV/atom above the mixture at 0 K, without zero-point energy. A competing phase that the list lacks would raise that height.

Other phases, with the space group that each started in, its formation energy in eV per atom and its height in meV per atom above that mixture's plane, which isn't unique, as the mixture has fewer phases than elements:
N2 (Pa-3) 0.000, 0
N2 (P42/mnm) 0.000, 0
N2 (R-3c) 0.002, +2
AlN (F-43m) -1.581, +26
DyAlF6 (Fm-3m) -4.089, +221
AlF3 (R-3c) -3.895, +351
AlF3 (P321) -3.887, +359
AlF3 (Pm-3m) -3.887, +359
AlF3 (Cmcm) -3.885, +361
Dy3AlN (Pm-3m) -1.016, +1863
DyAl2 (Fd-3m) -0.543, +2842
DyAl2 (P6/mmm) -0.515, +2870
DyAl3 (R-3m) -0.456, +2886
DyAl3 (P63/mmc) -0.455, +2887
DyAl3 (R-3m) -0.455, +2887
DyAl3 (P63/mmc) -0.450, +2892
Dy3Al5 (Pnma) -0.469, +2938
Dy3Al5 (Cmcm) -0.464, +2942
Dy2Al3 (Fdd2) -0.468, +2950
DyAl4 (Imma) -0.360, +2957
AlN2F14 (I4/m) -1.012, +2957
Dy3Al11 (Immm) -0.357, +2967
Dy3Al4 (Immm) -0.460, +2973
DyAl (Pbcm) -0.455, +3015
Dy6Al7 (R-3m) -0.425, +3025
DyAl (Cmcm) -0.441, +3029
DyAl (Pm-3m) -0.431, +3039
DyAl5 (P6322) -0.260, +3040
DyAl (Cmcm) -0.420, +3049
NF3 (Pnma) -0.364, +3079
Dy16Al13 (P-62m) -0.395, +3101
Dy5Al4 (C2/m) -0.373, +3126
Dy3Al2 (P42/mnm) -0.370, +3151
Dy4Al3 (R-3) -0.355, +3152
Dy3Al2 (I4/mcm) -0.365, +3156
Dy2Al17 (P63/mmc) -0.110, +3158
Dy5Al3 (I4/mcm) -0.339, +3195
Al (Fm-3m) 0.000, +3214
Dy2Al (Pnma) -0.334, +3221
Dy2Al (P63/mmc) -0.333, +3222
Dy5Al3 (P63/mcm) -0.306, +3228
Al (P63/mmc) 0.014, +3229
Al (P63/mmc) 0.035, +3249
Al (Im-3m) 0.105, +3319
Dy3Al (P63/mmc) -0.240, +3357
Dy3Al (Cmcm) -0.240, +3357
Dy3Al (Pm-3m) -0.233, +3364
Dy5Al (C2/m) -0.115, +3525
Dy (P63/mmc) 0.000, +3725
Dy (R-3m) 0.006, +3731
Dy (P63/mmc) 0.008, +3734
F2 (C2/c) 0.000, +4590
F2 (Cmce) 0.001, +4590
F2 (C2/m) 0.002, +4592

## The polymorphs against temperature

A polymorph is one ordered structure, or one framework with all its orderings, and states of nearly the same structure count as one. Its free energy is its static energy, with the free energy of its own orderings if it has any, plus harmonic vibrations, which for a framework are interpolated between those of up to three orderings. The symmetry copies of a framework's lowest ordering don't count as entropy in it. Polymorphs don't mix: at each temperature the crystal takes the one of lowest free energy. The harmonic estimate flatters floppy frameworks, above all when hot, and knows nothing of melting. Orderings are worked out for only a few frameworks at most, so any other polymorph has no entropy of mixing, and its free energy is an upper bound.

The polymorphs in order of free energy at 300 K, with the space group (at a tolerance of its own, so it can differ from the other tables') and the volume in Å³/atom of the lowest state, and the energy in meV per atom above the products: static, and then the free energy at 100, 300, 600 and 900 K:
S1, P1, 13.51: +144.3; +141.7, +137.7, +131.2, +124.6
S2, P1, 13.45: +153.6; +151.1, +147.3, +141.1, +134.9
S3, P1, 13.90: +154.2; +151.8, +148.2, +142.4, +136.6
S4, P1, 13.37: +154.4; +152.2, +148.4, +142.2, +136.1
S7, P1, 13.61: +155.5; +153.0, +148.8, +142.1, +135.4
S6, P1, 13.61: +155.4; +152.9, +148.9, +142.4, +135.9
S9, P1, 13.39: +156.1; +153.3, +149.2, +142.4, +135.7
S5, P1, 13.60: +155.2; +152.9, +149.3, +143.6, +137.7
S21, P1, 14.13: +159.2; +155.5, +150.0, +141.2, +132.2
S15, P1, 13.77: +157.9; +155.1, +150.2, +142.5, +134.7
S8, P1, 13.33: +155.9; +153.8, +150.3, +144.7, +139.1
S12, P1, 13.46: +157.2; +154.5, +150.4, +143.7, +136.9
S10, P1, 13.50: +156.7; +154.3, +150.5, +144.3, +138.1
S19, P1, 13.41: +158.9; +155.9, +151.2, +143.6, +135.9
S28, P1, 13.65: +160.3; +157.1, +151.8, +143.5, +135.1
S38, P1, 14.15: +161.4; +157.9, +152.4, +143.7, +134.9
S61, P1, 14.23: +162.7; +158.8, +152.6, +142.7, +132.8
S60, P1, 14.02: +162.6; +159.0, +153.6, +144.8, +136.0
S303, P1, 12.59: +174.1; +172.5, +169.7, +165.2, +160.8 (vibrations borrowed from the most alike state)
S526, P21/m, 12.23: +179.5; +178.5, +177.3, +175.2, +173.0
S704, P1, 13.48: +183.2; +181.9, +179.7, +176.4, +173.0

Would Dy5Al2N3F12 split into other compounds? At each temperature in K, its lowest polymorph, that polymorph's free energy in meV per atom above the products', so that it splits where this is positive, and the reaction:

The products are the lowest mixture of the competing phases at each temperature, as ordered harmonic solids or ideal gases at 1 bar. There are no liquids, so a temperature at which a gas appears is rough. They form no solid solutions, which flatters a hot crystal. Nothing here says how fast it would split.

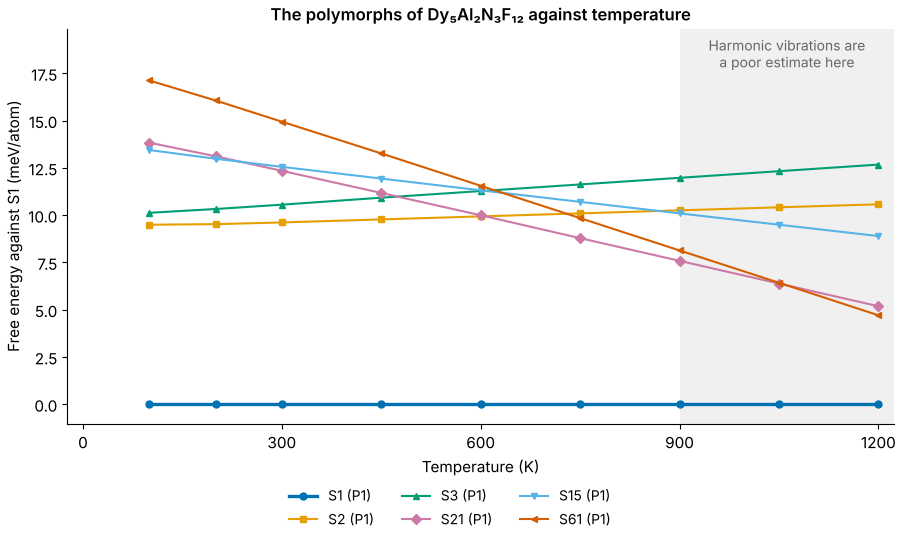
The free energies of the 6 polymorphs that come nearest to the lowest at some temperature up to 900 K, each with harmonic vibrations and any orderings of its own. The lowest is S1 from 100 to 900 K. The next is S2 at 300 K, 9.6 meV/atom higher, and S21 at 900 K, 7.6 meV/atom higher.

